# Powder patterns and thermal motion: Ca9Ge4Kr5O27, polymorph S36

DFT here is VASP in r²SCAN+rVV10.

The nominal charges in Ca9Ge4Kr5O27 are Ca +2, Ge +4, Kr +4 and O -2.

The phonons here are calculated in the learned interatomic potential that was used for the structure search.

A powder pattern is how a laboratory would recognise the phase. The lines' places follow from the cell by Bragg's law, λ = 2d sin θ, and their strengths from the structure factor F = Σ f·exp(−2π² g·U·g)·exp(2πi g·r), summed over the atoms. Here g is the reciprocal vector of length 1/d, r an atom's place, U its tensor of mean square displacements, and f its scattering strength. For X-rays f starts at the atomic number and falls with sin θ/λ, and for neutrons it's a fixed length, which doesn't grow with the atomic number. Both come from standard tables for neutral, natural atoms. The wavelength is set to λ = 1.5406 Å (copper Kα₁) throughout.

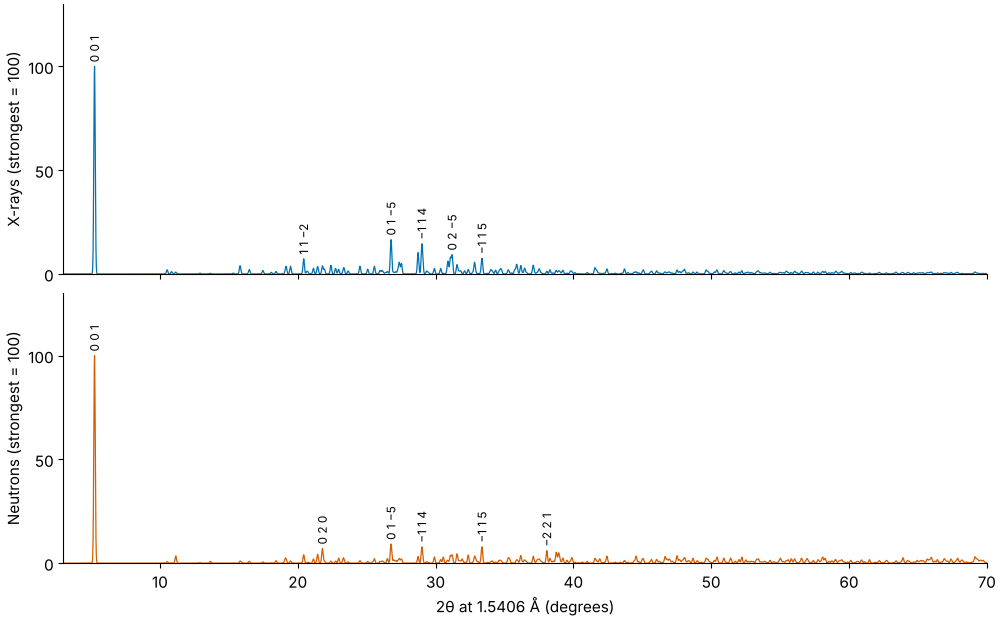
The calculated powder pattern of S36, for X-rays (top) and neutrons (bottom). Lines are given a full width of 0.12°, and some strong peaks are labelled, in the conventional cell of S36, by the reflection that adds the most at their top.

## Polymorph S36

DFT's static cell, in P1, has a = 5.795, b = 8.297 and c = 17.116 Å, with α = 100.5°, β = 93.1° and γ = 91.7°. No thermal expansion could be calculated for it, so that cell is used, and a warm sample's lines would shift.

### Thermal motion

An atom of mass m has U = Σ E·e·e*/(m·ω²), averaged over the mesh's wave vectors and summed over the branches, where E is a mode's energy with its zero-point part and e the atom's part of its eigenvector. These come from the learned potential's harmonic phonons, on a mesh of 12×8×4. A finite mesh misses a little of the longest waves' motion. At 300 K the distinct sites have the following, in Å², with B = 8π²U for the mean.

| Element and Wyckoff letter | x | y | z | Least U | Middle | Greatest | Mean U | B |
| --- | --- | --- | --- | --- | --- | --- | --- | --- |
| O a | 0.3062 | 0.8597 | 0.9724 | 0.0210 | 0.0320 | 0.0718 | 0.0416 | 3.29 |
| O a | 0.3615 | 0.8366 | 0.3370 | 0.0102 | 0.0169 | 0.0287 | 0.0186 | 1.47 |
| O a | 0.9267 | 0.3049 | 0.4472 | 0.0081 | 0.0109 | 0.0204 | 0.0131 | 1.03 |
| O a | 0.2339 | 0.2310 | 0.2494 | 0.0111 | 0.0179 | 0.0229 | 0.0173 | 1.37 |
| O a | 0.6914 | 0.7779 | 0.1433 | 0.0116 | 0.0135 | 0.0254 | 0.0168 | 1.33 |
| O a | 0.1716 | 0.8252 | 0.1666 | 0.0121 | 0.0236 | 0.1348 | 0.0569 | 4.49 |
| O a | 0.9955 | 0.3068 | 0.6254 | 0.0471 | 0.1802 | 0.3086 | 0.1786 | 14.10 |
| O a | 0.8027 | 0.3933 | 0.7898 | 0.1815 | 0.2796 | 0.4805 | 0.3139 | 24.78 |
| O a | 0.8501 | 0.8904 | 0.2969 | 0.0102 | 0.0171 | 0.0387 | 0.0220 | 1.74 |
| O a | 0.6154 | 0.5136 | 0.5870 | 0.0190 | 0.0280 | 0.0476 | 0.0315 | 2.49 |
| O a | 0.5376 | 0.1029 | 0.1259 | 0.0089 | 0.0138 | 0.0209 | 0.0145 | 1.15 |
| O a | 0.9475 | 0.5656 | 0.2344 | 0.0073 | 0.0128 | 0.3933 | 0.1378 | 10.88 |
| O a | 0.5501 | 0.3666 | 0.5923 | 0.0216 | 0.0281 | 0.0548 | 0.0349 | 2.75 |
| O a | 0.0457 | 0.9737 | 0.4597 | 0.0083 | 0.0110 | 0.0195 | 0.0129 | 1.02 |
| O a | 0.5378 | 0.8813 | 0.4951 | 0.0096 | 0.0142 | 0.0315 | 0.0184 | 1.46 |
| O a | 0.9719 | 0.7811 | 0.6006 | 0.0447 | 0.0995 | 0.1891 | 0.1111 | 8.77 |
| O a | 0.1223 | 0.7744 | 0.9912 | 0.0180 | 0.0272 | 0.0606 | 0.0353 | 2.79 |
| O a | 0.0401 | 0.1821 | 0.0920 | 0.0098 | 0.0201 | 0.0245 | 0.0182 | 1.43 |
| O a | 0.9040 | 0.9131 | 0.6306 | 0.0669 | 0.1438 | 0.2603 | 0.1570 | 12.40 |
| O a | 0.0370 | 0.4515 | 0.6177 | 0.0803 | 0.1905 | 0.3728 | 0.2145 | 16.94 |
| O a | 0.5045 | 0.7823 | 0.9834 | 0.0212 | 0.0296 | 0.0483 | 0.0330 | 2.61 |
| O a | 0.1356 | 0.6461 | 0.4271 | 0.0077 | 0.0098 | 0.0328 | 0.0168 | 1.32 |
| O a | 0.5678 | 0.5148 | 0.3898 | 0.0075 | 0.0117 | 0.0330 | 0.0174 | 1.38 |
| O a | 0.4211 | 0.4324 | 0.1551 | 0.0096 | 0.0213 | 0.0286 | 0.0198 | 1.57 |
| O a | 0.7416 | 0.2166 | 0.2935 | 0.0111 | 0.0174 | 0.0321 | 0.0202 | 1.59 |
| O a | 0.4522 | 0.2151 | 0.4286 | 0.0083 | 0.0128 | 0.0261 | 0.0157 | 1.24 |
| O a | 0.7334 | 0.5183 | 0.7717 | 0.1636 | 0.3456 | 0.5494 | 0.3529 | 27.86 |
| Ca a | 0.5076 | 0.9762 | 0.2427 | 0.0079 | 0.0153 | 0.0210 | 0.0147 | 1.16 |
| Ca a | 0.7782 | 0.7528 | 0.3995 | 0.0076 | 0.0122 | 0.0314 | 0.0171 | 1.35 |
| Ca a | 0.0903 | 0.1114 | 0.3505 | 0.0080 | 0.0101 | 0.0184 | 0.0122 | 0.96 |
| Ca a | 0.7451 | 0.1215 | 0.5188 | 0.0111 | 0.0138 | 0.0213 | 0.0154 | 1.22 |
| Ca a | 0.7998 | 0.3194 | 0.1844 | 0.0084 | 0.0123 | 0.0285 | 0.0164 | 1.29 |
| Ca a | 0.2943 | 0.5385 | 0.2931 | 0.0104 | 0.0165 | 0.0190 | 0.0153 | 1.21 |
| Ca a | 0.2660 | 0.4527 | 0.4912 | 0.0093 | 0.0132 | 0.0201 | 0.0142 | 1.12 |
| Ca a | 0.3707 | 0.6422 | 0.0886 | 0.0107 | 0.0134 | 0.0411 | 0.0218 | 1.72 |
| Ca a | 0.8257 | 0.9468 | 0.0628 | 0.0130 | 0.0157 | 0.0311 | 0.0199 | 1.57 |
| Ge a | 0.9282 | 0.7606 | 0.2112 | 0.0070 | 0.0103 | 0.0302 | 0.0158 | 1.25 |
| Ge a | 0.6724 | 0.3195 | 0.3869 | 0.0061 | 0.0089 | 0.0172 | 0.0107 | 0.85 |
| Ge a | 0.2786 | 0.8435 | 0.4370 | 0.0067 | 0.0077 | 0.0249 | 0.0131 | 1.04 |
| Ge a | 0.3006 | 0.2285 | 0.1487 | 0.0073 | 0.0108 | 0.0166 | 0.0115 | 0.91 |
| Kr a | 0.8237 | 0.4563 | 0.0017 | 0.0413 | 0.0708 | 0.2056 | 0.1059 | 8.36 |
| Kr a | 0.8008 | 0.0164 | 0.8719 | 0.0621 | 0.1008 | 0.1748 | 0.1126 | 8.89 |
| Kr a | 0.2540 | 0.7173 | 0.7765 | 0.0937 | 0.1495 | 0.3077 | 0.1836 | 14.50 |
| Kr a | 0.3026 | 0.3321 | 0.8845 | 0.1246 | 0.1986 | 0.7501 | 0.3578 | 28.25 |
| Kr a | 0.4244 | 0.0823 | 0.6869 | 0.1049 | 0.2163 | 0.2976 | 0.2063 | 16.29 |

| T (K) | Mean U of O | Mean U of Ca | Mean U of Ge | Mean U of Kr |
| --- | --- | --- | --- | --- |
| 0 | 0.0076 | 0.0026 | 0.0015 | 0.0081 |
| 100 | 0.0256 | 0.0062 | 0.0047 | 0.0648 |
| 200 | 0.0485 | 0.0111 | 0.0087 | 0.1289 |
| 300 | 0.0719 | 0.0163 | 0.0128 | 0.1932 |
| 400 | 0.0954 | 0.0216 | 0.0170 | 0.2575 |
| 600 | 0.1426 | 0.0322 | 0.0253 | 0.3862 |
| 900 | 0.2136 | 0.0481 | 0.0379 | 0.5792 |

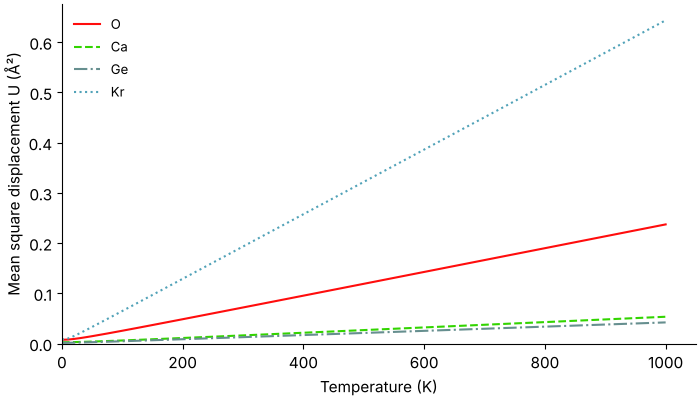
The harmonic mean square displacement along one direction in S36, averaged over directions and over each element's atoms. What remains at 0 K is zero-point motion.

### The strongest X-ray line, worked through

For 0 0 1, d = 16.8000 Å, so 2θ = 5.26° and sin θ/λ = 0.0298 per Å. Each element's sum is over its atoms in the calculated cell of 45, and holds their phases and thermal factors.

| Element | f (electrons) | Sum, real part | Imaginary part |
| --- | --- | --- | --- |
| O | 7.93 | −4.481 | 4.591 |
| Ca | 19.65 | −1.436 | 5.118 |
| Ge | 31.72 | −0.844 | 2.808 |
| Kr | 35.75 | 2.193 | −3.245 |

Adding f times each sum gives |F| = 110.7 electrons. The line's strength is |F|² times the number of equivalent reflections, 2, times the Lorentz and polarisation factor (1 + cos²2θ)/(sin²θ·cos θ) = 948.3. Neutrons have the same form without the factor 1 + cos²2θ.

### Lines

From 2θ = 3.1° to 70°, 144 distinct reflections reach 1% of the strongest for X-rays or for neutrons. Reflections that overlap are listed apart.

| h k l | d (Å) | 2θ (°) | Equivalents | X-ray F (electrons) | X-ray strength (strongest = 100) | Neutron F (fm) | Neutron strength (strongest = 100) |
| --- | --- | --- | --- | --- | --- | --- | --- |
| 0 0 1 | 16.8000 | 5.26 | 2 | 110.7 | 100.0 | 53.3 | 100.0 |
| 0 0 2 | 8.4000 | 10.52 | 2 | 31.5 | 2.0 | 8.8 | 0.7 |
| 0 1 0 | 8.1521 | 10.84 | 2 | 24.2 | 1.1 | 3.7 | 0.1 |
| 0 1 −1 | 7.9291 | 11.15 | 2 | 22.4 | 0.9 | 21.1 | 3.5 |
| 0 0 3 | 5.6000 | 15.81 | 2 | 66.0 | 3.9 | 14.4 | 0.8 |
| 0 1 2 | 5.3769 | 16.47 | 2 | 37.6 | 1.1 | 12.7 | 0.6 |
| 1 0 1 | 5.3678 | 16.50 | 2 | 36.1 | 1.1 | 9.6 | 0.3 |
| 0 1 −3 | 5.0714 | 17.47 | 2 | 48.1 | 1.7 | 14.0 | 0.6 |
| 1 −1 0 | 4.8100 | 18.43 | 2 | 42.7 | 1.2 | 20.0 | 1.2 |
| 1 1 −1 | 4.6464 | 19.09 | 2 | 37.2 | 0.8 | 24.8 | 1.7 |
| 1 1 0 | 4.6271 | 19.17 | 2 | 69.0 | 2.8 | 20.6 | 1.1 |
| −1 1 1 | 4.5547 | 19.47 | 2 | 80.6 | 3.7 | 20.3 | 1.1 |
| 1 1 −2 | 4.3430 | 20.43 | 2 | 118.5 | 7.3 | 41.1 | 4.0 |
| 0 0 4 | 4.2000 | 21.14 | 2 | 75.2 | 2.8 | 30.1 | 2.0 |
| 0 2 −1 | 4.1393 | 21.45 | 2 | 81.9 | 3.2 | 42.3 | 3.9 |
| 0 2 0 | 4.0760 | 21.79 | 2 | 72.1 | 2.4 | 47.3 | 4.7 |
| −1 1 2 | 4.0733 | 21.80 | 2 | 57.9 | 1.5 | 33.6 | 2.4 |
| 0 1 −4 | 4.0489 | 21.93 | 2 | 71.2 | 2.3 | 22.1 | 1.0 |
| 0 2 −2 | 3.9645 | 22.41 | 2 | 98.3 | 4.2 | 22.2 | 1.0 |
| 1 0 3 | 3.9060 | 22.75 | 2 | 79.9 | 2.7 | 22.6 | 1.0 |
| 1 1 −3 | 3.8690 | 22.97 | 2 | 74.6 | 2.3 | 36.0 | 2.5 |
| 1 1 2 | 3.8141 | 23.30 | 2 | 65.6 | 1.7 | 34.1 | 2.2 |
| 0 2 1 | 3.8041 | 23.37 | 2 | 70.8 | 2.0 | 20.7 | 0.8 |
| 1 −1 3 | 3.7584 | 23.65 | 2 | 61.0 | 1.4 | 18.5 | 0.6 |
| 0 2 −3 | 3.6281 | 24.52 | 2 | 102.1 | 3.7 | 26.8 | 1.2 |
| −1 1 3 | 3.5483 | 25.08 | 2 | 81.9 | 2.3 | 22.4 | 0.8 |
| 0 1 4 | 3.4821 | 25.56 | 2 | 105.6 | 3.6 | 36.9 | 2.1 |
| 0 2 2 | 3.4279 | 25.97 | 2 | 72.9 | 1.7 | 24.0 | 0.9 |
| 1 −2 1 | 3.4091 | 26.12 | 2 | 69.3 | 1.5 | 23.8 | 0.8 |
| 0 0 5 | 3.3600 | 26.51 | 2 | 63.0 | 1.2 | 38.9 | 2.2 |
| 0 1 −5 | 3.3296 | 26.75 | 2 | 162.2 | 7.8 | 56.5 | 4.5 |
| 1 1 3 | 3.3262 | 26.78 | 2 | 154.9 | 7.1 | 48.3 | 3.3 |
| 1 2 −1 | 3.3238 | 26.80 | 2 | 94.8 | 2.7 | 37.8 | 2.0 |
| 1 0 4 | 3.3042 | 26.96 | 2 | 53.2 | 0.8 | 33.7 | 1.6 |
| 1 −2 2 | 3.2871 | 27.11 | 2 | 59.5 | 1.0 | 30.4 | 1.3 |
| 1 2 0 | 3.2688 | 27.26 | 2 | 76.1 | 1.7 | 28.7 | 1.1 |
| −1 2 1 | 3.2566 | 27.36 | 2 | 117.5 | 3.9 | 24.0 | 0.8 |
| 1 2 −2 | 3.2524 | 27.40 | 2 | 74.9 | 1.6 | 30.5 | 1.3 |
| 0 2 −4 | 3.2376 | 27.53 | 2 | 132.6 | 4.9 | 38.1 | 1.9 |
| 1 2 1 | 3.1046 | 28.73 | 2 | 201.3 | 10.3 | 50.8 | 3.2 |
| 1 2 −3 | 3.0768 | 29.00 | 2 | 68.9 | 1.2 | 12.4 | 0.2 |
| −1 1 4 | 3.0763 | 29.00 | 2 | 213.1 | 11.4 | 75.8 | 7.0 |
| 1 −2 3 | 3.0694 | 29.07 | 2 | 130.8 | 4.3 | 34.8 | 1.5 |
| 0 2 3 | 3.0403 | 29.35 | 2 | 74.6 | 1.4 | 23.5 | 0.7 |
| 1 0 −5 | 2.9845 | 29.91 | 2 | 105.6 | 2.6 | 51.1 | 3.0 |
| 1 1 −5 | 2.9408 | 30.37 | 2 | 107.6 | 2.6 | 39.2 | 1.7 |
| 0 1 5 | 2.9229 | 30.56 | 2 | 38.5 | 0.3 | 51.7 | 2.9 |
| 1 1 4 | 2.8974 | 30.84 | 2 | 73.8 | 1.2 | 30.8 | 1.0 |
| 2 0 0 | 2.8907 | 30.91 | 2 | 160.5 | 5.6 | 26.9 | 0.8 |
| 2 0 −1 | 2.8781 | 31.05 | 2 | 72.8 | 1.1 | 27.8 | 0.8 |
| 1 2 2 | 2.8749 | 31.08 | 2 | 176.6 | 6.7 | 52.3 | 2.9 |
| 0 2 −5 | 2.8639 | 31.21 | 2 | 203.4 | 8.8 | 59.9 | 3.8 |
| 1 −1 5 | 2.8329 | 31.56 | 2 | 127.6 | 3.4 | 59.3 | 3.6 |
| 1 0 5 | 2.8315 | 31.57 | 2 | 72.6 | 1.1 | 28.4 | 0.8 |
| 2 0 1 | 2.8205 | 31.70 | 2 | 80.8 | 1.4 | 30.6 | 1.0 |
| 0 0 6 | 2.8000 | 31.94 | 2 | 9.2 | 0.0 | 44.6 | 2.0 |
| 2 0 −2 | 2.7858 | 32.10 | 2 | 87.0 | 1.5 | 21.7 | 0.5 |
| −1 2 3 | 2.7642 | 32.36 | 2 | 78.1 | 1.2 | 29.3 | 0.9 |
| 0 3 −1 | 2.7638 | 32.37 | 2 | 43.6 | 0.4 | 54.5 | 2.9 |
| 2 −1 1 | 2.7259 | 32.83 | 2 | 168.0 | 5.4 | 54.7 | 2.9 |
| 0 3 0 | 2.7174 | 32.94 | 2 | 46.6 | 0.4 | 37.0 | 1.3 |
| 2 0 2 | 2.6839 | 33.36 | 2 | 100.8 | 1.9 | 57.9 | 3.1 |
| −1 1 5 | 2.6823 | 33.38 | 2 | 173.1 | 5.5 | 70.9 | 4.7 |
| 2 0 −3 | 2.6345 | 34.00 | 2 | 106.2 | 2.0 | 23.7 | 0.5 |
| 2 −1 2 | 2.6259 | 34.12 | 2 | 81.1 | 1.2 | 33.4 | 1.0 |
| 0 3 1 | 2.6080 | 34.36 | 2 | 92.3 | 1.5 | 24.5 | 0.5 |
| 1 2 −5 | 2.5898 | 34.61 | 2 | 88.4 | 1.3 | 37.6 | 1.2 |
| 1 0 −6 | 2.5821 | 34.71 | 2 | 108.8 | 2.0 | 35.6 | 1.1 |
| 1 1 −6 | 2.5762 | 34.80 | 2 | 90.5 | 1.4 | 24.8 | 0.5 |
| 2 1 −3 | 2.5436 | 35.26 | 2 | 66.4 | 0.7 | 41.8 | 1.5 |
| 0 2 −6 | 2.5357 | 35.37 | 2 | 45.4 | 0.3 | 45.1 | 1.7 |
| 0 1 6 | 2.5102 | 35.74 | 2 | 107.3 | 1.8 | 12.3 | 0.1 |
| −1 2 4 | 2.5015 | 35.87 | 2 | 94.0 | 1.4 | 29.3 | 0.7 |
| 0 3 −4 | 2.5008 | 35.88 | 2 | 93.9 | 1.4 | 21.8 | 0.4 |
| 1 −3 0 | 2.4991 | 35.91 | 2 | 108.5 | 1.9 | 20.8 | 0.4 |
| 2 −1 3 | 2.4804 | 36.19 | 2 | 152.8 | 3.6 | 63.3 | 3.2 |
| 1 3 −1 | 2.4632 | 36.45 | 2 | 13.3 | 0.0 | 35.9 | 1.0 |
| 1 0 6 | 2.4622 | 36.46 | 2 | 133.4 | 2.7 | 24.7 | 0.5 |
| −1 3 1 | 2.4220 | 37.09 | 2 | 158.2 | 3.7 | 54.5 | 2.3 |
| 2 −2 0 | 2.4050 | 37.36 | 2 | 68.3 | 0.7 | 40.8 | 1.3 |
| 2 1 −4 | 2.3961 | 37.51 | 2 | 99.5 | 1.4 | 29.9 | 0.7 |
| 1 3 −3 | 2.3935 | 37.55 | 2 | 92.4 | 1.2 | 40.0 | 1.2 |
| −2 2 1 | 2.3615 | 38.07 | 2 | 88.2 | 1.1 | 87.6 | 5.6 |
| 2 −2 2 | 2.3485 | 38.29 | 2 | 104.9 | 1.5 | 35.1 | 0.9 |
| 1 2 −6 | 2.3476 | 38.31 | 2 | 60.6 | 0.5 | 43.5 | 1.4 |
| 0 3 −5 | 2.3329 | 38.56 | 2 | 35.3 | 0.2 | 37.6 | 1.0 |
| 2 2 −2 | 2.3232 | 38.73 | 2 | 70.2 | 0.7 | 42.4 | 1.3 |
| 2 1 3 | 2.3211 | 38.76 | 2 | 93.6 | 1.2 | 75.5 | 4.1 |
| 2 −1 4 | 2.3115 | 38.93 | 2 | 88.1 | 1.0 | 77.5 | 4.2 |
| −1 3 2 | 2.3069 | 39.01 | 2 | 84.1 | 0.9 | 49.7 | 1.7 |
| 1 3 −4 | 2.2938 | 39.24 | 2 | 106.7 | 1.5 | 56.9 | 2.3 |
| 1 1 −7 | 2.2774 | 39.54 | 2 | 48.7 | 0.3 | 38.8 | 1.0 |
| 0 2 −7 | 2.2575 | 39.90 | 2 | 57.2 | 0.4 | 52.9 | 1.9 |
| 2 2 −4 | 2.1715 | 41.55 | 2 | 122.9 | 1.7 | 36.0 | 0.8 |
| 1 0 7 | 2.1706 | 41.57 | 2 | 103.5 | 1.2 | 45.0 | 1.3 |
| −2 2 3 | 2.1647 | 41.69 | 2 | 124.7 | 1.8 | 40.6 | 1.0 |
| 2 1 4 | 2.1537 | 41.91 | 2 | 37.2 | 0.2 | 55.2 | 1.9 |
| 2 0 5 | 2.1286 | 42.43 | 2 | 86.1 | 0.8 | 53.0 | 1.7 |
| 1 2 −7 | 2.1277 | 42.45 | 2 | 97.6 | 1.0 | 33.1 | 0.7 |
| 0 4 −2 | 2.0697 | 43.70 | 2 | 111.1 | 1.3 | 33.9 | 0.7 |
| 0 4 −1 | 2.0692 | 43.71 | 2 | 107.5 | 1.2 | 32.7 | 0.6 |
| 1 1 −8 | 2.0327 | 44.54 | 2 | 63.4 | 0.4 | 56.9 | 1.8 |
| 2 2 3 | 2.0315 | 44.56 | 2 | 62.6 | 0.4 | 46.6 | 1.2 |
| 1 −3 6 | 2.0128 | 45.00 | 2 | 54.6 | 0.3 | 48.3 | 1.3 |
| 2 −3 2 | 2.0093 | 45.08 | 2 | 121.7 | 1.4 | 51.7 | 1.5 |
| −2 3 1 | 1.9852 | 45.66 | 2 | 116.1 | 1.2 | 57.1 | 1.7 |
| 2 −1 6 | 1.9702 | 46.03 | 2 | 109.7 | 1.1 | 50.6 | 1.3 |
| 0 3 5 | 1.9452 | 46.66 | 2 | 85.2 | 0.6 | 70.2 | 2.5 |
| 2 3 −3 | 1.9397 | 46.80 | 2 | 68.4 | 0.4 | 56.2 | 1.6 |
| 1 4 −2 | 1.9322 | 46.99 | 2 | 91.4 | 0.7 | 55.9 | 1.6 |
| 1 4 −3 | 1.9119 | 47.52 | 2 | 151.3 | 1.9 | 84.3 | 3.5 |
| 2 3 1 | 1.8910 | 48.08 | 2 | 113.2 | 1.1 | 49.6 | 1.2 |
| 1 4 −4 | 1.8686 | 48.69 | 2 | 93.4 | 0.7 | 56.6 | 1.5 |
| 2 1 6 | 1.8355 | 49.63 | 2 | 144.7 | 1.6 | 64.6 | 1.9 |
| 1 1 −9 | 1.8309 | 49.76 | 2 | 121.4 | 1.1 | 57.0 | 1.5 |
| 2 −1 7 | 1.8152 | 50.22 | 2 | 105.4 | 0.8 | 53.2 | 1.3 |
| 1 0 −9 | 1.8087 | 50.41 | 2 | 108.5 | 0.9 | 56.3 | 1.4 |
| 0 3 6 | 1.7923 | 50.91 | 2 | 137.6 | 1.4 | 68.2 | 2.1 |
| 1 −1 9 | 1.7754 | 51.43 | 2 | 104.8 | 0.8 | 66.2 | 1.9 |
| 2 0 −8 | 1.7501 | 52.23 | 2 | 137.8 | 1.3 | 78.8 | 2.6 |
| 3 −2 2 | 1.7410 | 52.52 | 2 | 88.1 | 0.5 | 55.3 | 1.3 |
| 2 −3 6 | 1.7180 | 53.28 | 2 | 100.3 | 0.7 | 53.1 | 1.2 |
| 2 2 −8 | 1.6886 | 54.28 | 2 | 107.0 | 0.7 | 56.6 | 1.3 |
| −2 1 8 | 1.6678 | 55.02 | 2 | 104.1 | 0.7 | 67.9 | 1.8 |
| 3 −2 4 | 1.6459 | 55.81 | 2 | 100.2 | 0.6 | 71.5 | 1.9 |
| 3 2 2 | 1.6389 | 56.07 | 2 | 111.2 | 0.7 | 55.8 | 1.2 |
| 2 4 −4 | 1.6262 | 56.55 | 2 | 129.1 | 0.9 | 73.2 | 2.0 |
| 0 4 5 | 1.6158 | 56.94 | 2 | 75.1 | 0.3 | 63.5 | 1.5 |
| 2 0 −9 | 1.6133 | 57.04 | 2 | 99.2 | 0.5 | 54.1 | 1.1 |
| 1 −5 3 | 1.5957 | 57.73 | 2 | 105.6 | 0.6 | 53.8 | 1.0 |
| 1 −5 0 | 1.5863 | 58.10 | 2 | 106.4 | 0.6 | 71.3 | 1.8 |
| 3 2 3 | 1.5829 | 58.24 | 2 | 89.7 | 0.4 | 55.8 | 1.1 |
| 1 1 10 | 1.5070 | 61.48 | 2 | 82.5 | 0.3 | 64.4 | 1.4 |
| 1 0 11 | 1.4550 | 63.93 | 2 | 78.2 | 0.3 | 80.2 | 2.0 |
| 2 4 −8 | 1.4209 | 65.65 | 2 | 84.4 | 0.3 | 65.1 | 1.3 |
| 4 1 −2 | 1.4149 | 65.97 | 2 | 105.2 | 0.4 | 61.8 | 1.1 |
| 4 −1 2 | 1.4065 | 66.42 | 2 | 92.1 | 0.3 | 74.2 | 1.6 |
| 4 1 1 | 1.3977 | 66.89 | 2 | 79.5 | 0.2 | 69.2 | 1.4 |
| 1 1 11 | 1.3885 | 67.39 | 2 | 97.5 | 0.4 | 60.9 | 1.1 |
| 4 −1 3 | 1.3794 | 67.89 | 2 | 114.6 | 0.5 | 68.5 | 1.3 |
| 2 4 −9 | 1.3580 | 69.12 | 2 | 88.3 | 0.3 | 62.2 | 1.1 |
| 2 2 9 | 1.3551 | 69.28 | 2 | 72.8 | 0.2 | 64.1 | 1.1 |
| 1 −6 2 | 1.3538 | 69.36 | 2 | 66.4 | 0.2 | 62.7 | 1.1 |
| 4 1 −5 | 1.3473 | 69.74 | 2 | 75.6 | 0.2 | 64.1 | 1.1 |

## Limits

As a test, six supercells were drawn from the harmonic phonons' own distribution of displacements, with zero-point motion. This is the rms force that the harmonic constants miss in them, as a share of the whole, at the first of 100, 300 and 600 K where it passes 40%. The test's supercell is smaller than the phonons', and has harmonic constants of its own. A large share need not shift an element's mean frequency much.

| T (K) | All atoms of S36 | O | Ca | Ge | Kr |
| --- | --- | --- | --- | --- | --- |
| 100 | 83% | 88% | 23% | 19% | 65% |

Texture, absorption, anomalous scattering and diffuse scattering are left out. The peaks' angles have no error bar, since the learned potential's relaxed structure is too far from DFT's for their lines to be compared. No thermal expansion could be calculated for S36, so its cell is the static one, and a warm sample's lines would shift. The neutron pattern is the nuclei's alone, with no magnetic lines. For these phonons DFT's structure of S36 was relaxed afresh in the learned potential, which changed it by 5.8% in volume and up to 1.55 Å in an atom's place. Only the thermal motion and expansion come from the result, which can differ from the search's structure too. With the force constants interpolated between the supercell's own wave vectors, S36 has imaginary modes down to 0.22i THz, which are left out of any sum that meets them. At q = (1/2, 1/2, 0) in the conventional cell's reciprocal axes, interpolation gives 0.21i THz, and a supercell that holds that wave vector gives 0.07i THz. That is too slight to show an instability. In S36 83% of the rms force at 100 K isn't harmonic, so its values at that temperature and above are rough. No separate long-range electric term is added to the phonons, so the splitting of longitudinal from transverse optical modes is missing at Γ and rough near it.


Relaxed in the learned potential, S36 has the same structure as S5, with no atom over 0.01 Å from its counterpart. So the thermal
  motion and expansion here are that one structure's, and can't tell those polymorphs apart.